# Photoelasticity: Sr5Ti9Hg3PbO27, polymorph F3

The nominal charges in Sr5Ti9Hg3PbO27 are Sr +2, Ti +4, Hg +2, Pb +2 and O -2.

## Ordering F3-13 (P1)

It stands for 53% of the polymorph at 300 K. Its modes are its own, so what follows isn't averaged with other orderings.

The modes are from r²SCAN+rVV10, and the response to a field from r²SCAN, in our DFT code.

A strain changes the refractive indices. The photoelastic tensor p is the slope of the inverse of ε∞ against the strain.

The relaxed cell was strained in each of the six ways, in both senses, with the atoms held at their fractional places. The stress in GPa, positive in tension, and the forces in eV/Å are from r²SCAN+rVV10 on a mesh of 5×4×3 k-points. ε∞ is from r²SCAN on a mesh of 4×3×2. Shears are engineering strains, and tensors are listed as xx, yy, zz, yz, xz and xy. Our DFT code returned:

```
strain xx +1%
stress 3.2017 1.2661 1.0907 0.0027 -0.0061 -0.0026
ε∞ 6.114221 6.500642 6.086257 0.006353 -0.042973 0.006062
O1 0.01799 0.02905 -0.04811
O2 -0.02539 0.01041 0.00337
O3 -0.12213 0.02385 -0.06472
O4 -0.01067 0.01754 0.02261
O5 0.00231 -0.01899 -0.00248
O6 0.08201 -0.00257 -0.01131
O7 -0.04821 -0.00483 0.02556
O8 -0.01905 -0.03124 -0.00305
O9 -0.04684 -0.00793 0.01640
O10 0.02490 -0.01021 -0.00888
O11 0.00556 -0.02859 -0.01249
O12 0.02270 0.02224 -0.01065
O13 0.01769 0.00102 0.00414
O14 -0.00782 -0.01739 -0.00930
O15 -0.05679 0.02213 -0.03029
O16 0.02450 0.00913 -0.00524
O17 -0.01183 -0.00068 -0.00153
O18 -0.02220 0.01631 -0.04154
O19 0.02946 -0.00616 0.00061
O20 -0.01304 -0.00848 0.00489
O21 -0.05122 0.01368 -0.04251
O22 -0.00375 -0.01014 0.00088
O23 -0.00454 0.00075 0.00833
O24 -0.06473 0.01798 -0.05058
O25 -0.03925 -0.01256 -0.03159
O26 0.00414 0.00566 0.00517
O27 -0.02189 0.02144 -0.01396
Ti1 0.02581 0.01039 -0.03294
Ti2 0.07265 -0.00952 0.03025
Ti3 0.05787 -0.01374 0.02470
Ti4 0.01153 -0.00889 0.04300
Ti5 0.05637 -0.01104 0.04254
Ti6 -0.03286 -0.00649 0.01721
Ti7 0.06719 -0.02008 0.09319
Ti8 -0.08078 0.00489 0.02746
Ti9 0.08494 -0.00022 0.02240
Sr1 0.02862 0.00878 0.00698
Sr2 0.01370 0.00097 0.01029
Sr3 -0.00269 -0.00180 -0.00192
Sr4 0.01786 -0.00126 -0.00571
Sr5 0.03185 -0.00743 -0.00038
Hg1 -0.02226 0.00026 0.00462
Hg2 -0.00388 0.00072 0.00415
Hg3 0.00298 -0.00099 -0.00457
Pb1 0.00924 0.00398 0.01499

strain xx -1%
stress -3.4023 -1.3388 -1.1848 0.0164 -0.0061 0.0041
ε∞ 6.088006 6.436552 6.092984 -0.014547 -0.043000 0.006817
O1 -0.00888 -0.03071 0.04189
O2 0.03004 -0.01208 -0.00163
O3 0.12894 -0.02739 0.06896
O4 0.00053 -0.02147 -0.01715
O5 -0.01387 0.01820 0.00157
O6 -0.09449 0.00418 0.01946
O7 0.05079 0.00592 -0.02585
O8 0.02401 0.03186 0.00274
O9 0.05869 0.00796 -0.01248
O10 -0.02211 0.00992 0.00684
O11 -0.00531 0.03236 0.01167
O12 -0.02887 -0.02325 0.00803
O13 -0.02206 -0.00162 -0.00220
O14 0.00648 0.01618 0.00729
O15 0.06526 -0.02592 0.03544
O16 -0.02561 -0.00903 0.00198
O17 0.01487 0.00042 0.00075
O18 0.01852 -0.01586 0.04250
O19 -0.03823 0.00454 0.00181
O20 0.01635 0.00879 -0.00480
O21 0.05166 -0.01446 0.04379
O22 0.00967 0.01292 -0.00375
O23 0.00520 -0.00299 -0.00668
O24 0.06434 -0.01914 0.05163
O25 0.03276 0.01183 0.02999
O26 0.00013 -0.00137 -0.00116
O27 0.02470 -0.02280 0.01891
Ti1 -0.02149 -0.01365 0.03268
Ti2 -0.07595 0.01169 -0.03314
Ti3 -0.05153 0.01565 -0.02711
Ti4 -0.00823 0.01031 -0.04287
Ti5 -0.05820 0.01591 -0.04930
Ti6 0.03300 0.00722 -0.02187
Ti7 -0.07124 0.02178 -0.10188
Ti8 0.08347 -0.00733 -0.02726
Ti9 -0.09319 0.00298 -0.02686
Sr1 -0.03278 -0.00932 -0.00708
Sr2 -0.01526 0.00037 -0.01021
Sr3 0.00525 0.00353 0.00229
Sr4 -0.01918 0.00099 0.00896
Sr5 -0.03722 0.00713 0.00022
Hg1 0.03258 -0.00129 -0.00490
Hg2 0.00290 -0.00052 -0.00473
Hg3 -0.00565 0.00213 0.00440
Pb1 -0.01081 -0.00455 -0.01090

strain yy +1%
stress 1.2778 3.5826 1.2427 -0.0206 -0.0066 0.0124
ε∞ 6.148703 6.491481 6.120207 -0.029111 -0.045084 0.007439
O1 0.02839 0.00355 -0.00517
O2 0.03915 0.01412 0.03671
O3 -0.00177 0.01502 -0.03053
O4 0.00956 -0.00582 -0.00656
O5 -0.03822 -0.06368 -0.01039
O6 0.00113 0.00687 -0.00702
O7 0.01743 -0.00480 0.01604
O8 0.04209 -0.10274 -0.03695
O9 0.00520 0.01056 -0.01882
O10 0.02099 -0.00655 -0.02381
O11 -0.01357 -0.11615 -0.03010
O12 -0.02444 0.00322 -0.01150
O13 -0.00642 0.01179 -0.01373
O14 0.01473 -0.09302 -0.01392
O15 -0.01393 0.00878 -0.02275
O16 -0.00634 0.01925 -0.00542
O17 0.01730 0.00359 0.01237
O18 -0.02486 0.00013 -0.01188
O19 -0.01405 0.01349 -0.00395
O20 0.01302 -0.05502 -0.00159
O21 -0.02365 0.00115 -0.01898
O22 0.00250 0.00067 0.00906
O23 0.01719 0.01591 0.01750
O24 -0.02099 0.01015 -0.00873
O25 -0.01459 0.00717 -0.01739
O26 -0.01001 -0.00046 0.01688
O27 -0.00630 0.02485 -0.00338
Ti1 -0.01913 0.13242 0.06962
Ti2 0.01947 0.07387 0.01724
Ti3 0.01074 -0.00773 0.00429
Ti4 -0.00635 -0.00675 -0.00296
Ti5 -0.01819 -0.04013 -0.01638
Ti6 0.02689 0.08347 0.04547
Ti7 -0.02610 -0.05268 -0.04666
Ti8 0.04827 0.01103 0.02196
Ti9 -0.03554 0.07710 0.05394
Sr1 -0.02520 0.00085 0.02048
Sr2 0.01284 0.00444 0.00268
Sr3 0.00544 0.00515 0.01726
Sr4 0.01517 -0.00312 0.00187
Sr5 -0.02569 -0.00368 -0.01085
Hg1 -0.00046 0.00494 0.00654
Hg2 0.00691 0.00030 -0.00228
Hg3 -0.00354 0.00908 0.01358
Pb1 0.00494 -0.01057 -0.00181

strain yy -1%
stress -1.3271 -3.9116 -1.3256 -0.0255 -0.0059 -0.0112
ε∞ 6.052829 6.447021 6.058831 0.021310 -0.040918 0.005546
O1 -0.02851 -0.00179 -0.00041
O2 -0.04512 -0.01235 -0.03957
O3 -0.00077 -0.01797 0.03083
O4 -0.00741 -0.00198 0.01050
O5 0.04420 0.06840 0.01054
O6 0.00185 -0.00967 0.01263
O7 -0.02077 0.00644 -0.01521
O8 -0.04804 0.11023 0.04063
O9 -0.00648 -0.01289 0.02006
O10 -0.02791 0.01173 0.02279
O11 0.01422 0.13094 0.03234
O12 0.03002 0.00163 0.00990
O13 0.00775 -0.01356 0.01465
O14 -0.01695 0.10180 0.01300
O15 0.01527 -0.01025 0.02352
O16 0.01067 -0.02052 0.00118
O17 -0.01940 -0.00375 -0.01479
O18 0.02718 0.00199 0.01239
O19 0.01417 -0.01606 0.00467
O20 -0.01379 0.06228 0.00127
O21 0.02615 0.00023 0.01879
O22 -0.00050 0.00061 -0.00953
O23 -0.01816 -0.01989 -0.01778
O24 0.02188 -0.00941 0.00815
O25 0.01881 -0.00242 0.01675
O26 0.01221 0.00577 -0.01532
O27 -0.00381 -0.03123 0.00631
Ti1 0.02123 -0.14846 -0.07630
Ti2 -0.02103 -0.08375 -0.01746
Ti3 -0.00462 0.01074 -0.00462
Ti4 0.00820 0.00463 0.00825
Ti5 0.02408 0.04313 0.01411
Ti6 -0.02858 -0.09240 -0.05369
Ti7 0.02501 0.05436 0.04951
Ti8 -0.05693 -0.01749 -0.01757
Ti9 0.04000 -0.08412 -0.05817
Sr1 0.02960 -0.00080 -0.02063
Sr2 -0.01459 -0.00351 -0.00284
Sr3 -0.00404 -0.00331 -0.01739
Sr4 -0.01634 0.00333 0.00168
Sr5 0.02907 0.00359 0.01038
Hg1 -0.00436 -0.00632 -0.00693
Hg2 -0.00716 -0.00021 0.00161
Hg3 0.00092 -0.00828 -0.01418
Pb1 -0.00722 0.01057 0.00593

strain zz +1%
stress 1.0975 1.2482 3.2110 0.0320 -0.0086 -0.0079
ε∞ 6.097908 6.488986 6.116324 0.008462 -0.042823 0.006437
O1 0.05021 0.03458 -0.07376
O2 0.01263 0.01565 0.00005
O3 -0.06158 0.00431 -0.04811
O4 -0.02217 -0.00177 0.03111
O5 0.01217 -0.02101 -0.01357
O6 0.01116 0.01762 -0.01521
O7 -0.01602 0.00637 0.00591
O8 0.01253 -0.03910 -0.01307
O9 -0.00544 -0.00967 0.03234
O10 0.03862 0.00203 -0.03750
O11 0.01703 -0.01525 -0.00509
O12 -0.02881 0.00058 -0.01858
O13 0.01007 -0.01598 0.02005
O14 -0.01164 -0.01739 -0.00564
O15 -0.04324 0.01122 0.00245
O16 0.01483 -0.00672 -0.01126
O17 0.01310 0.01194 -0.00579
O18 -0.03568 0.02254 -0.06418
O19 -0.00003 -0.02060 0.01266
O20 0.01337 -0.01616 -0.01992
O21 -0.04173 0.02368 -0.06362
O22 -0.00914 -0.00715 -0.02968
O23 -0.01238 0.00308 -0.00922
O24 -0.04638 0.02740 -0.07940
O25 -0.04361 0.01888 -0.05276
O26 0.01958 -0.01682 -0.01248
O27 -0.00058 0.01160 -0.00120
Ti1 0.02726 0.02325 -0.06191
Ti2 0.02678 -0.00343 -0.02057
Ti3 0.05782 -0.01142 0.09789
Ti4 -0.00744 -0.00620 0.07379
Ti5 0.06340 -0.01861 0.11713
Ti6 -0.05455 0.03164 0.06904
Ti7 0.01205 -0.02071 0.13010
Ti8 -0.03999 -0.03159 0.01091
Ti9 0.05808 0.00667 -0.02906
Sr1 0.00590 0.02318 -0.00808
Sr2 -0.00720 0.01742 -0.00323
Sr3 0.00193 -0.00680 0.00601
Sr4 -0.00736 -0.01821 0.02696
Sr5 0.00484 -0.01602 0.02333
Hg1 0.01071 0.00313 0.01222
Hg2 -0.00145 -0.00099 0.00616
Hg3 -0.00235 -0.00081 -0.01089
Pb1 0.00468 0.00564 0.03569

strain zz -1%
stress -1.1778 -1.3196 -3.4027 -0.0126 -0.0031 0.0095
ε∞ 6.103430 6.449192 6.063681 -0.016671 -0.043165 0.006528
O1 -0.05107 -0.03902 0.07376
O2 -0.01452 -0.01897 0.00326
O3 0.06144 -0.00542 0.04463
O4 0.02230 0.00122 -0.03459
O5 -0.01441 0.01963 0.01313
O6 -0.01063 -0.01500 0.01586
O7 0.01456 -0.00667 -0.00232
O8 -0.01377 0.03995 0.01326
O9 0.00411 0.01266 -0.03980
O10 -0.04246 -0.00413 0.04033
O11 -0.01804 0.01615 0.00609
O12 0.03197 -0.00192 0.02062
O13 -0.00982 0.01738 -0.02321
O14 0.01163 0.01436 0.00596
O15 0.04382 -0.01169 -0.00830
O16 -0.01205 0.00856 0.00450
O17 -0.01247 -0.01246 0.00580
O18 0.04077 -0.02455 0.06996
O19 0.00178 0.02253 -0.01786
O20 -0.01219 0.01505 0.02145
O21 0.04505 -0.02530 0.06579
O22 0.00958 0.00766 0.03462
O23 0.01406 -0.00468 0.00984
O24 0.04797 -0.02916 0.08066
O25 0.04573 -0.02388 0.05831
O26 -0.01740 0.02192 0.01553
O27 -0.00516 -0.01083 -0.00072
Ti1 -0.02773 -0.02299 0.06699
Ti2 -0.03028 0.00357 0.02662
Ti3 -0.05769 0.01432 -0.10349
Ti4 0.00628 0.00699 -0.06974
Ti5 -0.06446 0.02242 -0.12380
Ti6 0.05884 -0.03109 -0.07054
Ti7 -0.01488 0.01932 -0.13790
Ti8 0.03973 0.03112 -0.00626
Ti9 -0.06107 -0.00378 0.03186
Sr1 -0.00575 -0.02404 0.00893
Sr2 0.00798 -0.01702 0.00485
Sr3 -0.00022 0.00928 -0.00675
Sr4 0.00870 0.01956 -0.02692
Sr5 -0.00546 0.01629 -0.02567
Hg1 -0.00939 -0.00417 -0.01423
Hg2 0.00125 0.00132 -0.00741
Hg3 -0.00010 0.00199 0.01049
Pb1 -0.00653 -0.00649 -0.03360

strain yz +2%
stress -0.0378 -0.0806 -0.0068 2.2809 -0.0182 -0.0030
ε∞ 6.112910 6.417785 6.113418 0.004920 -0.046217 0.006077
O1 -0.01723 -0.01843 0.04508
O2 0.03620 0.05921 0.04580
O3 0.01641 -0.01854 -0.00238
O4 -0.03668 -0.01071 -0.04275
O5 -0.01387 -0.03540 -0.01306
O6 -0.02265 0.02313 0.01377
O7 -0.01405 0.00711 0.01461
O8 0.03965 -0.10685 -0.04624
O9 0.01964 -0.01129 -0.03378
O10 -0.02252 -0.01263 0.01655
O11 0.01265 -0.11393 -0.02025
O12 0.00102 -0.04219 0.00621
O13 -0.00128 -0.02034 -0.04065
O14 0.00229 -0.08142 -0.01325
O15 0.03781 -0.04165 -0.00440
O16 0.00209 -0.01949 -0.03434
O17 0.01496 0.02957 0.02766
O18 0.00136 -0.01123 0.04184
O19 -0.03332 -0.01540 -0.03733
O20 0.00991 -0.04143 -0.00500
O21 0.02885 -0.00702 0.03742
O22 0.00734 0.02631 0.01664
O23 0.00902 0.04159 0.02496
O24 0.03028 -0.00924 0.03640
O25 -0.00164 -0.01915 0.05778
O26 0.01138 0.03532 0.00423
O27 0.00054 -0.00907 0.01388
Ti1 0.00685 0.06508 0.04471
Ti2 -0.01908 0.09129 -0.01051
Ti3 -0.04652 0.00160 -0.00387
Ti4 0.00195 0.00985 -0.03534
Ti5 -0.08707 0.05663 -0.06867
Ti6 0.06353 0.11579 -0.01161
Ti7 0.03218 -0.01449 -0.05924
Ti8 0.02184 0.00230 0.00799
Ti9 -0.06394 0.03883 0.01663
Sr1 0.03068 0.01617 0.04337
Sr2 -0.03124 0.02115 0.02921
Sr3 0.00254 0.01079 -0.01162
Sr4 -0.02574 -0.00304 -0.02728
Sr5 0.02783 -0.00258 -0.03073
Hg1 -0.03877 0.00493 0.00293
Hg2 -0.00772 -0.00151 0.00062
Hg3 0.00317 -0.01428 0.00087
Pb1 0.01134 0.02465 0.00312

strain yz -2%
stress -0.0117 -0.0877 -0.0970 -2.2838 0.0062 0.0039
ε∞ 6.089666 6.522364 6.067844 -0.011289 -0.039862 0.006928
O1 0.01307 0.01376 -0.04781
O2 -0.03856 -0.06735 -0.04860
O3 -0.01737 0.01862 -0.00097
O4 0.04163 0.01273 0.04173
O5 0.01047 0.03422 0.01126
O6 0.02453 -0.02223 -0.01432
O7 0.01216 -0.00635 -0.00983
O8 -0.04119 0.11055 0.04608
O9 -0.02315 0.01624 0.03324
O10 0.01621 0.01296 -0.01156
O11 -0.01263 0.11673 0.01786
O12 0.00502 0.04339 -0.00057
O13 0.00365 0.02140 0.03784
O14 -0.00380 0.07856 0.00883
O15 -0.03755 0.04454 0.00815
O16 0.00160 0.02071 0.03071
O17 -0.01622 -0.03233 -0.02984
O18 0.00246 0.00937 -0.04211
O19 0.03468 0.01840 0.03902
O20 -0.01020 0.04147 0.00385
O21 -0.02698 0.00755 -0.03834
O22 -0.00628 -0.02777 -0.02088
O23 -0.00906 -0.04310 -0.02385
O24 -0.02819 0.00927 -0.03385
O25 0.00961 0.01246 -0.05216
O26 -0.00882 -0.03300 -0.00269
O27 -0.00826 0.00987 -0.01570
Ti1 -0.00876 -0.07245 -0.04294
Ti2 0.01772 -0.09320 0.01421
Ti3 0.05049 0.00051 0.00339
Ti4 -0.00253 -0.00651 0.04055
Ti5 0.08990 -0.05168 0.06382
Ti6 -0.06156 -0.11806 0.00551
Ti7 -0.03598 0.01946 0.05797
Ti8 -0.02674 -0.00107 -0.00210
Ti9 0.06636 -0.03711 -0.01369
Sr1 -0.03126 -0.01948 -0.04407
Sr2 0.03216 -0.02146 -0.03064
Sr3 -0.00122 -0.00937 0.01062
Sr4 0.02706 0.00304 0.02975
Sr5 -0.02892 0.00434 0.02955
Hg1 0.03786 -0.00725 -0.00394
Hg2 0.00805 0.00146 -0.00232
Hg3 -0.00501 0.01387 -0.00023
Pb1 -0.01443 -0.02572 -0.00097

strain xz +2%
stress -0.1057 -0.0347 -0.1139 0.0181 2.2779 -0.0425
ε∞ 6.099842 6.467061 6.087551 -0.006818 -0.064791 0.019968
O1 -0.06746 -0.04632 0.08088
O2 0.01765 0.01981 0.01083
O3 -0.10337 0.02533 -0.06181
O4 -0.04326 0.01045 -0.06031
O5 -0.00380 0.00119 -0.00242
O6 -0.05864 -0.02308 -0.00229
O7 0.01164 -0.00501 -0.01437
O8 -0.01253 0.02780 0.01691
O9 -0.02043 0.00680 0.02380
O10 -0.01768 -0.06646 0.09736
O11 -0.01578 0.01915 0.02890
O12 -0.01741 0.01282 -0.03983
O13 -0.01806 -0.00698 -0.00264
O14 -0.01248 -0.01736 -0.02522
O15 -0.08906 0.06060 -0.06616
O16 -0.01768 0.00038 -0.02372
O17 -0.00433 0.00751 0.01395
O18 -0.03381 0.00756 -0.09098
O19 -0.03572 -0.01499 -0.05191
O20 0.01445 0.00408 0.01157
O21 -0.07816 0.03948 -0.08731
O22 0.02786 0.04428 -0.04726
O23 0.01777 -0.02304 -0.02799
O24 -0.08186 0.02995 -0.05789
O25 0.00146 0.04356 -0.07721
O26 0.01017 0.02996 0.03452
O27 -0.05051 -0.02881 0.05134
Ti1 -0.04438 -0.08391 0.05451
Ti2 0.09708 -0.01831 0.08781
Ti3 0.04139 -0.04767 0.14993
Ti4 0.10923 -0.03391 0.04386
Ti5 0.09125 0.00728 0.07215
Ti6 0.08427 0.01174 -0.08958
Ti7 0.17029 -0.06810 0.02913
Ti8 0.05007 -0.00908 -0.07358
Ti9 0.04954 0.01814 0.07046
Sr1 0.00341 0.03154 0.01768
Sr2 0.01813 -0.02703 -0.00843
Sr3 -0.01389 -0.00074 0.00398
Sr4 -0.00180 -0.02711 0.00015
Sr5 0.01569 0.03480 0.01145
Hg1 -0.00108 0.02410 -0.00727
Hg2 0.00163 0.00671 -0.00727
Hg3 -0.01274 0.01453 0.00010
Pb1 0.02289 0.00837 0.01418

strain xz -2%
stress -0.1053 -0.0330 -0.1026 0.0424 -2.2893 0.0448
ε∞ 6.096588 6.471580 6.088435 -0.000054 -0.021409 -0.007440
O1 0.06717 0.03586 -0.07894
O2 -0.01863 -0.02200 -0.00830
O3 0.11226 -0.02814 0.07148
O4 0.03685 -0.00875 0.05803
O5 0.00254 -0.00192 0.00184
O6 0.05117 0.02618 0.00807
O7 -0.01165 0.00342 0.00950
O8 0.01228 -0.02665 -0.01747
O9 0.02642 -0.00160 -0.02956
O10 0.01469 0.06249 -0.09563
O11 0.01576 -0.01512 -0.03022
O12 0.01834 -0.01603 0.03883
O13 0.01408 0.00832 -0.00016
O14 0.01178 0.01642 0.02258
O15 0.09762 -0.06332 0.06834
O16 0.02066 -0.00016 0.01993
O17 0.00464 -0.00870 -0.01508
O18 0.03826 -0.01225 0.09665
O19 0.03166 0.01730 0.05113
O20 -0.01366 -0.00337 -0.01056
O21 0.08784 -0.04318 0.09263
O22 -0.02480 -0.04286 0.04626
O23 -0.01694 0.02043 0.03033
O24 0.08767 -0.03471 0.06572
O25 -0.00432 -0.05186 0.08147
O26 -0.00721 -0.02617 -0.02944
O27 0.04871 0.03003 -0.04924
Ti1 0.04268 0.08375 -0.03963
Ti2 -0.10226 0.02421 -0.08617
Ti3 -0.04663 0.04803 -0.15779
Ti4 -0.10552 0.03888 -0.04667
Ti5 -0.10664 0.00266 -0.08915
Ti6 -0.07207 -0.00529 0.08141
Ti7 -0.17543 0.07074 -0.05295
Ti8 -0.03964 0.00737 0.07947
Ti9 -0.06778 -0.01398 -0.06453
Sr1 -0.00109 -0.03458 -0.01559
Sr2 -0.01686 0.02722 0.00684
Sr3 0.01424 0.00090 -0.00260
Sr4 0.00393 0.02662 0.00382
Sr5 -0.01487 -0.03487 -0.01604
Hg1 0.00045 -0.02645 0.00720
Hg2 -0.00050 -0.00669 0.00548
Hg3 0.01155 -0.01425 0.00118
Pb1 -0.02677 -0.00793 -0.01250

strain xy +2%
stress -0.0533 -0.0198 -0.0439 0.0050 -0.0486 2.2882
ε∞ 6.100400 6.474814 6.085000 -0.002667 -0.024135 0.039873
O1 0.03344 0.08023 -0.03273
O2 -0.00111 0.00091 0.03844
O3 0.07013 -0.02150 0.00991
O4 0.00401 -0.00308 -0.00319
O5 -0.01130 0.01026 -0.00431
O6 0.01520 -0.01162 -0.02220
O7 -0.03020 0.00133 -0.01319
O8 -0.02242 0.02501 0.03041
O9 -0.01363 0.05073 -0.01811
O10 -0.02425 0.01726 -0.02794
O11 -0.02042 -0.00058 0.03147
O12 0.00479 -0.02330 -0.00176
O13 0.00408 -0.02119 0.00428
O14 -0.01659 0.01074 -0.01809
O15 0.02154 -0.02807 0.02078
O16 0.00095 -0.02166 0.01705
O17 -0.00328 -0.00210 0.00539
O18 0.00993 -0.03486 0.00750
O19 0.01621 -0.03305 -0.02022
O20 -0.00326 -0.00732 0.00568
O21 0.02197 -0.03067 0.04008
O22 0.01557 -0.01376 -0.00558
O23 0.00597 0.00706 -0.01712
O24 0.02346 -0.02473 0.02496
O25 -0.00720 -0.00794 0.00541
O26 0.00796 -0.01663 0.02712
O27 0.03917 0.01091 -0.02617
Ti1 -0.00876 0.05234 -0.00773
Ti2 -0.01616 0.02892 -0.02090
Ti3 -0.01311 0.01825 -0.02581
Ti4 -0.03029 0.02872 -0.01219
Ti5 -0.06006 0.00121 -0.05940
Ti6 -0.04561 -0.06839 0.05458
Ti7 -0.01249 0.05142 0.00615
Ti8 0.02534 -0.01208 0.04105
Ti9 0.01254 -0.02600 -0.03197
Sr1 0.01614 -0.05903 0.03505
Sr2 -0.00479 0.03557 -0.03492
Sr3 0.00618 0.00098 0.00057
Sr4 0.00455 0.03301 -0.02686
Sr5 -0.01054 -0.05141 0.02600
Hg1 -0.00032 0.04883 -0.00607
Hg2 0.00741 -0.00854 0.00622
Hg3 -0.00435 0.00381 -0.01018
Pb1 -0.00642 0.00999 0.00852

strain xy -2%
stress -0.0401 -0.0672 -0.0092 0.0118 0.0366 -2.2879
ε∞ 6.103531 6.470120 6.097859 -0.004266 -0.062008 -0.026858
O1 -0.03168 -0.07495 0.02879
O2 -0.00330 -0.00239 -0.03643
O3 -0.07169 0.01718 -0.01094
O4 -0.00570 -0.01092 0.00729
O5 0.01310 -0.01069 0.00375
O6 -0.01524 0.00716 0.02400
O7 0.02836 0.00113 0.01590
O8 0.01883 -0.02584 -0.03099
O9 0.01477 -0.05636 0.01956
O10 0.02114 -0.00742 0.02783
O11 0.02092 -0.00147 -0.03350
O12 -0.00121 0.02997 0.00356
O13 -0.00286 0.01827 -0.00370
O14 0.01615 -0.01515 0.01581
O15 -0.01658 0.02445 -0.01695
O16 0.00208 0.01931 -0.02055
O17 0.00384 0.00212 -0.00650
O18 -0.01120 0.03705 -0.00870
O19 -0.01904 0.03106 0.02378
O20 0.00453 0.00611 -0.00648
O21 -0.02166 0.03339 -0.04108
O22 -0.00826 0.01697 0.00137
O23 -0.00432 -0.00768 0.01855
O24 -0.02267 0.02654 -0.02475
O25 0.00606 0.01780 -0.00615
O26 -0.00542 0.02158 -0.02280
O27 -0.04495 -0.02314 0.02761
Ti1 0.00553 -0.04371 0.00850
Ti2 0.01559 -0.02523 0.01938
Ti3 0.01908 -0.02047 0.02668
Ti4 0.03294 -0.02888 0.01646
Ti5 0.05707 0.00387 0.05458
Ti6 0.05009 0.07164 -0.05961
Ti7 0.00584 -0.05886 -0.01127
Ti8 -0.02477 0.00828 -0.03880
Ti9 -0.01766 0.02931 0.02978
Sr1 -0.01108 0.05648 -0.03458
Sr2 0.00402 -0.03355 0.03280
Sr3 -0.00429 0.00122 -0.00001
Sr4 -0.00455 -0.03299 0.03172
Sr5 0.01457 0.05399 -0.02825
Hg1 -0.00533 -0.05096 0.00687
Hg2 -0.00676 0.00907 -0.00715
Hg3 0.00232 -0.00265 0.01004
Pb1 0.00342 -0.01063 -0.00542
```

For the strain xx, ε∞ xx has the slope (6.114221 − 6.088006)/0.02 = 1.3107. The slope of the inverse is −ε∞⁻¹ (slope) ε∞⁻¹. Here and for the indices, ε∞ is the unstrained one of the permittivity's run, from a mesh of 4×3×2, whose xx, yy, zz, yz, xz and xy are 6.1256, 6.4892, 6.1011, -0.0015, -0.0400, 0.0102. With the light's pairs xx, yy, zz, yz, xz and xy as rows and the strains as columns, and averaged over the symmetry, p with the atoms held is:

```
-0.035  -0.128   0.007  -0.015  -0.002   0.002
-0.076  -0.053  -0.047   0.062   0.003  -0.003
 0.009  -0.082  -0.071  -0.031   0.001   0.008
-0.026   0.064  -0.032  -0.010   0.004  -0.001
 0.000   0.004  -0.001   0.004   0.029  -0.025
 0.001  -0.002   0.000   0.000  -0.017  -0.042
```

The strain's forces shift the atoms by the inverse of the force constants times those forces, and the Raman tensors turn the shifts into a further change of ε∞, 4π/V times their product. That adds:

```
 0.222   0.094   0.186   0.012   0.117  -0.041
 0.157   0.217   0.244   0.035  -0.006  -0.017
 0.231   0.325   0.495   0.021   0.023  -0.016
 0.020   0.067   0.046   0.032   0.003   0.000
 0.074   0.022   0.055  -0.004   0.071  -0.023
-0.016  -0.023  -0.016  -0.009  -0.002   0.012
```

So the whole tensor is:

```
 0.187  -0.034   0.193  -0.004   0.115  -0.039
 0.081   0.165   0.197   0.097  -0.003  -0.019
 0.240   0.242   0.424  -0.010   0.024  -0.008
-0.007   0.130   0.014   0.022   0.007  -0.002
 0.074   0.026   0.054   0.000   0.100  -0.049
-0.016  -0.024  -0.016  -0.009  -0.019  -0.030
```

The strain yy was repeated from a mesh of 5×4×3, which returned these values of ε∞ for its two senses:

```
6.169310 6.503531 6.128941 -0.029066 -0.045444 0.009979
6.071828 6.459790 6.066993 0.021486 -0.041246 0.008159
```

Its largest entry is p₃₃ = 0.424. The tests of the frequencies move the ions' part by up to 0.0258, and the Raman tensors' error by up to 0.0063. That repeat moves its column by up to 0.0021. In quadrature, and rounded up, that is ±0.027. The cutoff and the size of the strains weren't tested.

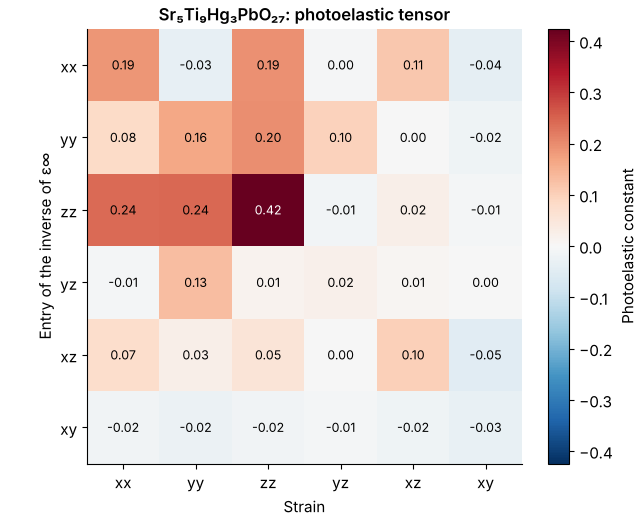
The photoelastic constants of ordering F3-13 (P1), with the atoms free: the change of each entry of the inverse of ε∞ for each strain.

The same stresses and forces give the elastic constants in GPa, with the atoms free:

```
269.8  123.1   70.1    5.4  -21.3    8.6
123.1  311.0   94.8  -16.3    1.8    2.1
 70.1   94.8  248.1    3.9   -6.4    4.7
  5.4  -16.3    3.9   96.3    2.7   -1.4
-21.3    1.8   -6.4    2.7   76.3    5.6
  8.6    2.1    4.7   -1.4    5.6  103.8
```

Their inverse gives the strains for a pressure of 1 GPa as -0.2422, -0.1383, -0.2849, 0.0046, -0.0913, 0.0408%. Through p, ε∞ then changes by 0.04013, 0.04144 and 0.07983 along x, y and z, and over 2n that is 0.00811, 0.00813 and 0.01616 in the index for each GPa.

Sound bends light in proportion to n⁶p²/ρv³. The density ρ is 6633 kg/m³, and the speed v of a compression along each axis, taken as √(C/ρ) with that axis's own constant, is 6377, 6847 and 6116 m/s. With the light's polarisation as rows and the sound's direction as columns, the figures in 10⁻¹⁵ s³/kg are:

```
 4.65   0.12   5.64
 1.04   3.47   6.97
 7.60   6.25  26.94
```

That leaves out the coupling to shear waves along an axis of low symmetry.

The error bars are numerical, and rounded up. They leave out the functional's own error, which is usually the larger, and all effects of temperature.

These are this log's own runs. The modes and the unstrained crystal's tensors are from those of the earlier logs, whose wall times name their builds.

```
Our DFT code, r²SCAN+rVV10, the stress and forces of a strained cell: 45 atoms (P1 at rest), 5×4×3 k-points, 500 eV, 26 s (median of 12 runs) on one NVIDIA H100 GPU
Our DFT code, r²SCAN, ε∞ of a strained cell: 45 atoms (P1 at rest), 4×3×2 k-points, 500 eV, 105 s (median of 12 runs) on one NVIDIA H100 GPU; the unmoved cell's ε∞ took 5 s, but in a newer build
Our DFT code, r²SCAN, ε∞ of a strained cell, from a finer mesh: 45 atoms (P1 at rest), 5×4×3 k-points, 500 eV, 4.9 min (median of 2 runs) on one NVIDIA H100 GPU
```
